# Isotope shifts of the vibrations: BaCaPb4Br2O5, polymorph F1

The nominal charges in BaCaPb4Br2O5 are Ba +2, Ca +2, Pb +2, Br -1 and O -2.

The state of this polymorph that was run is F1-1.

The modes are from r²SCAN+rVV10, in our DFT code.

Changing an isotope changes the masses and leaves the force constants alone, so the shifts show which atoms each line belongs to. The dynamical matrix was built again from the force constants that were calculated for the vibrations at Γ, with each of the elements below in turn given another mass, and modes were paired by the overlap of their eigenvectors. A star marks a pair whose squared overlap is under 0.7, where the new mass mixes neighbouring modes and the shift means little. The masses are physical constants.

| Element | Usual mass (amu) | Substituted mass (amu) |
| --- | --- | --- |
| O | 15.999 | 17.999 |
| Ca | 40.078 | 43.955 |
| Br | 79.904 | 80.916 |
| Ba | 137.327 | 133.905 |

| cm⁻¹ | Symmetry | O's share (%), and shift with ¹⁸O (cm⁻¹) | Ca's share (%), and shift with ⁴⁴Ca (cm⁻¹) | Br's share (%), and shift with ⁸¹Br (cm⁻¹) | Ba's share (%), and shift with ¹³⁴Ba (cm⁻¹) |
| --- | --- | --- | --- | --- | --- |
| 19.8 | B3g | 7, -0.09 | 4, -0.04 | 8, -0.01 | 4, 0.01 |
| 19.9 | B1g | 7, -0.09 | 3, -0.02 | 16, -0.02 | 11, 0.03 |
| 23.9 | B2g | 6, -0.10 | 4, -0.04 | 12, -0.02 | 12, 0.04 |
| 24.9 | Ag | 6, -0.10 | 4, -0.05 | 5, -0.01 | 12, 0.04 |
| 28.7 | Au | 7, -0.12 | 4, -0.05 | 19, -0.03 | 7, 0.02 |
| 29.2 | B3u | 6, -0.12 | 4, -0.06 | 11, -0.02 | 12, 0.04 |
| 29.4 | B2u | 4, -0.07 | 0, 0.00 | 35, -0.06 | 5, 0.02 |
| 31.8 | Au | 3, -0.07 | 0, 0.00 | 17, -0.03 | 17, 0.07 |
| 32.1 | B3g | 3, -0.06 | 1, -0.01 | 63, -0.13 | 10, 0.04 |
| 33.0 | Ag | 8, -0.15 | 4, -0.07 | 10, -0.02 | 16, 0.07 |
| 41.5 | B1g | 1, -0.03 | 1, -0.02 | 71, -0.19 | 3, 0.02 |
| 42.2 | Au | 3, -0.08 | 0, 0.00 | 34, -0.09 | 0, 0.00 |
| 44.9 | B2u | 1, -0.03 | 0, -0.01 | 60, -0.17 | 1, 0.00 |
| 45.5 | B3g | 2, -0.06 | 0, 0.00 | 22, -0.06 | 17, 0.10 |
| 48.4 | B1g | 4, -0.11 | 0, -0.01 | 5, -0.02 | 2, 0.01 |
| 50.0 | B1g | 3, -0.10 | 0, 0.00 | 14, -0.04 | 0, 0.00 |
| 50.1 | Au | 2, -0.07 | 1, -0.02 | 50, -0.16 | 0, 0.00 |
| 51.2 | B1u | 3, -0.09 | 0, 0.00 | 18, -0.06 | 4, 0.02 |
| 52.3 | B2g | 5, -0.16 | 1, -0.03 | 41, -0.14 | 8, 0.05 |
| 52.6 | B2u | 4, -0.12 | 0, -0.01 | 10, -0.03 | 0, 0.00 |
| 55.8 | B3g | 3, -0.12 | 0, 0.00 | 12, -0.04 | 0, 0.00 |
| 58.3 | B2g | 0, 0.00 | 1, -0.03 | 22, -0.08 | 1, 0.01 |
| 60.0 | B1u | 2, -0.08 | 1, -0.02 | 61, -0.23 | 19, 0.14 |
| 60.4 | Ag | 1, -0.05 | 0, 0.00 | 79, -0.30 | 5, 0.04 |
| 64.1 | B3u | 1, -0.03 | 0, -0.01 | 73, -0.30 | 2, 0.02 |
| 64.2 | Ag | 2, -0.06 | 0, -0.01 | 19, -0.08 | 11, 0.09 |
| 66.5 | B2g | 5, -0.22 | 2, -0.08 | 32, -0.13 | 8, 0.06 |
| 67.5 | Au | 2, -0.07 | 0, -0.01 | 12, -0.05 | 6, 0.05 |
| 67.6 | B3g | 1, -0.05 | 0, 0.00 | 22, -0.09 | 5, 0.04 |
| 67.6 | B3u | 3, -0.14 | 0, -0.01 | 22, -0.09 | 46, 0.39 |
| 70.0 | Ag | 2, -0.10 | 0, 0.00 | 19, -0.08 | 45, 0.39 |
| 70.3 | B1u | 7, -0.32 | 4, -0.13 | 10, -0.04 | 1, 0.01 |
| 71.9 | B1g | 3, -0.12 | 0, -0.01 | 37, -0.18 | 4, 0.03 |
| 74.4 | B2u | 3, -0.12 | 0, -0.02 | 38, -0.18 | 3, 0.03 |
| 74.9 | B3g | 3, -0.13 | 0, 0.00 | 69, -0.32 | 0, 0.00 |
| 75.0 | B3u | 1, -0.05 | 0, -0.01 | 18, -0.08 | 33, 0.32 |
| 75.9 | B1g | 2, -0.09 | 0, 0.00 | 49, -0.23 | 8, 0.07 |
| 76.0 | B2g | 3, -0.14 | 0, 0.00 | 14, -0.07 | 47, 0.44 |
| 76.4 | B1u | 2, -0.11 | 1, -0.05 | 30, -0.14 | 29, 0.28 |
| 77.1 | Au | 3, -0.13 | 0, 0.00 | 55, -0.27 | 7, 0.07 |
| 80.9 | B1u | 4, -0.19 | 1, -0.03 | 3, -0.01 | 39, 0.39 |
| 81.0 | B2u | 1, -0.07 | 0, 0.00 | 46, -0.23 | 12, 0.12 |
| 81.9 | B2g | 4, -0.20 | 0, 0.00 | 9, -0.05 | 40, 0.41 |
| 82.2 | Ag | 4, -0.22 | 2, -0.09 | 35, -0.18 | 15, 0.16 |
| 84.3 | B3u | 6, -0.34 | 3, -0.15 | 26, -0.14 | 3, 0.03 |
| 84.4 | B3g | 4, -0.24 | 0, -0.02 | 3, -0.01 | 0, 0.00 |
| 85.2 | B1u | 1, -0.05 | 1, -0.04 | 39, -0.22 | 28, 0.31 |
| 86.1 | B1g | 4, -0.24 | 1, -0.05 | 4, -0.02 | 6, 0.07 |
| 87.1 | B2g | 2, -0.09 | 1, -0.02 | 62, -0.34 | 8, 0.09 |
| 87.1 | Ag | 5, -0.26 | 4, -0.19 | 10, -0.05 | 20, 0.22 |
| 88.4 | B3u | 4, -0.22 | 3, -0.13 | 17, -0.10 | 22, 0.25 |
| 89.6 | Au | 4, -0.24 | 0, -0.01 | 7, -0.04 | 1, 0.01 |
| 91.0 | B1u | 4, -0.23 | 8, -0.33 | 31, -0.17 | 5, 0.06 |
| 92.3 | B2u | 3, -0.17 | 1, -0.04 | 9, -0.05 | 15, 0.16 |
| 92.7 | Ag | 3, -0.20 | 5, -0.20 | 35, -0.20 | 2, 0.03 |
| 93.2 | B3u | 3, -0.18 | 4, -0.18 | 36, -0.20 | 4, 0.05 |
| 93.6 | B2u | 7, -0.41 | 0, -0.01 | 7, -0.04 | 0, 0.00 |
| 93.8 | B2g | 5, -0.32 | 8, -0.39 | 23, -0.13 | 6, 0.07 |
| 94.6 | Au | 4, -0.25 | 0, -0.02 | 21, -0.12 | 1, 0.01 |
| 95.0 | B1g | 6, -0.36 | 0, 0.00 | 15, -0.09 | 0, 0.00 |
| 96.8 | B3g | 5, -0.28 | 1, -0.03 | 19, -0.11 | 4, 0.05 |
| 100.0 | B2u | 2, -0.15 | 3, -0.13 | 6, -0.04 | 50, 0.65 |
| 102.5 | B2g | 3, -0.22 | 4, -0.21 | 5, -0.04 | 26, 0.34 |
| 103.4 | B1g | 2, -0.10 | 3, -0.17 | 3, -0.02 | 64, 0.85 |
| 103.9 | B1u | 3, -0.22 | 5, -0.25 | 9, -0.06 | 19, 0.25 |
| 104.7 | B3g | 3, -0.22 | 1, -0.07 | 3, -0.02 | 59, 0.80 |
| 105.8 | Au | 3, -0.19 | 2, -0.08 | 4, -0.03 | 60, 0.81 |
| 111.6 | Ag | 2, -0.15 | 9, -0.49 | 11, -0.08 | 30, 0.41 |
| 111.7 | B3u | 2, -0.17 | 10, -0.56 | 15, -0.11 | 24, 0.33 |
| 121.4 | B3u | 3, -0.25 | 0, -0.02 | 7, -0.05 | 9, 0.15 |
| 122.2 | B2u | 1, -0.10 | 0, -0.01 | 73, -0.56 | 2, 0.04 |
| 122.5 | Ag | 3, -0.27 | 0, -0.02 | 11, -0.09 | 9, 0.14 |
| 122.8 | B1g | 1, -0.07 | 0, 0.00 | 83, -0.64 | 0, 0.00 |
| 125.6 | B1u | 2, -0.21 | 4, -0.27 | 53, -0.43 | 12, 0.19 |
| 126.3 | B3g | 1, -0.07 | 1, -0.06 | 78, -0.62 | 0, 0.00 |
| 126.9 | Au | 0, -0.04 | 1, -0.04 | 80, -0.63 | 1, 0.02 |
| 127.2 | Ag | 3, -0.22 | 1, -0.05 | 58, -0.45 | 19, 0.32 |
| 128.9 | B2g | 3, -0.23 | 5, -0.33 | 27, -0.23 | 15, 0.25 |
| 128.9 | B3u | 3, -0.26 | 1, -0.05 | 53, -0.42 | 18, 0.32 |
| 138.2 | B2g | 4, -0.33 | 7, -0.53 | 36, -0.30 | 16, 0.30 |
| 138.7 | B1u | 5, -0.48 | 2, -0.12 | 21, -0.18 | 23, 0.41 |
| 153.6 | B2g | 52, -4.79 | 32, -2.32 | 2, -0.02 | 7, 0.13 |
| 154.1 | B1u | 47, -4.37 | 36, -2.63 | 3, -0.03 | 5, 0.10 |
| 156.4 | Ag | 45, -4.31 | 37, -2.72 | 1, -0.01 | 10, 0.21 |
| 158.0 | B3u | 47, -4.51 | 35, -2.66 | 1, -0.01 | 11, 0.21 |
| 182.3 | Ag | 10, -1.15 | 71, -5.84 | 6, -0.06 | 4, 0.10 |
| 183.7 | B1u | 7, -0.85 | 73, -6.06 | 8, -0.09 | 3, 0.07 |
| 183.7 | B3u | 9, -1.09 | 71, -5.88 | 6, -0.07 | 4, 0.10 |
| 186.4 | B2g | 6, -0.73 | 70, -5.86 | 12, -0.13 | 4, 0.09 |
| 223.9 | Ag | 87, -11.19 | 8, -0.82 | 0, -0.01 | 0, 0.00 |
| 224.0 | B3u | 86, -11.05 | 9, -0.96 | 0, -0.01 | 0, 0.00 |
| 229.5 | B2g | 82, -10.88 | 12, -1.33 | 1, -0.01 | 1, 0.04 |
| 229.5 | Au | 59, -9.76 | 36, -4.98 | 0, 0.00 | 0, 0.00 |
| 229.6 | B1u | 84, -11.15 | 9, -0.98 | 1, -0.01 | 1, 0.04 |
| 229.6 | B3g | 58, -9.81 | 37, -5.07 | 0, 0.00 | 0, 0.00 |
| 230.5 | B1g | 67, -10.66 | 28, -4.24 | 1, -0.01 | 0, 0.01 |
| 230.9 | B2u | 73, -11.21 | 24, -3.95 | 0, -0.01 | 0, 0.00 |
| 241.7 | B2u | 44, -5.04 | 46, -3.83 | 1, -0.01 | 1, 0.02 |
| 241.7 | B1g | 53, -6.00 | 39, -3.18 | 1, -0.01 | 1, 0.02 |
| 242.5 | B3g | 57, -6.20 | 36, -2.92 | 1, -0.01 | 0, 0.01 |
| 243.8 | Au | 54, -5.94 | 39, -3.26 | 0, 0.00 | 0, 0.00 |
| 265.8 | B2g | 59, -8.56 | 39, -4.43 | 0, 0.00 | 0, 0.01 |
| 266.8 | B3u | 56, -8.08 | 42, -4.85 | 0, 0.00 | 0, 0.00 |
| 267.2 | B1u | 58, -8.54 | 40, -4.57 | 0, 0.00 | 0, 0.01 |
| 268.4 | Ag | 55, -8.05 | 43, -4.95 | 0, -0.01 | 0, 0.00 |
| 290.2 | Ag | 90, -14.86 | 4, -0.55 | 1, -0.01 | 0, 0.01 |
| 291.3 | B3u | 89, -14.75 | 5, -0.60 | 1, -0.01 | 0, 0.01 |
| 293.2 | B2g | 91, -15.13 | 3, -0.40 | 0, -0.01 | 0, 0.01 |
| 295.6 | B1u | 93, -15.58 | 2, -0.24 | 0, 0.00 | 1, 0.02 |
| 301.9 | Au | 92, -15.91 | 1, -0.17 | 0, 0.00 | 0, 0.00 |
| 302.6 | B2u | 92, -15.89 | 2, -0.29 | 0, 0.00 | 0, 0.00 |
| 303.6 | B3g | 91, -15.84 | 2, -0.34 | 0, -0.01 | 0, 0.00 |
| 304.2 | B1g | 93, -16.18 | 1, -0.08 | 0, 0.00 | 0, 0.00 |
| 312.4 | B1g | 80, -13.81 | 13, -1.66 | 0, -0.01 | 0, 0.00 |
| 314.0 | B2u | 81, -14.11 | 13, -1.67 | 1, -0.01 | 0, 0.00 |
| 316.2 | B3g | 84, -14.72 | 11, -1.40 | 0, 0.00 | 0, 0.00 |
| 319.7 | Au | 86, -15.41 | 8, -1.05 | 0, 0.00 | 0, 0.00 |
| 335.6 | B1u | 95, -18.21 | 1, -0.12 | 0, 0.00 | 0, 0.00 |
| 335.9 | B3u | 95, -18.23 | 1, -0.09 | 0, 0.00 | 0, 0.00 |
| 336.4 | B2g | 95, -18.24 | 1, -0.13 | 0, 0.00 | 0, 0.00 |
| 336.8 | Ag | 95, -18.28 | 1, -0.08 | 0, 0.00 | 0, 0.00 |
| 356.2 | B2u | 88, -17.86 | 6, -0.83 | 0, 0.00 | 0, 0.00 |
| 360.7 | B3g | 89, -18.23 | 5, -0.69 | 0, 0.00 | 0, 0.00 |
| 363.7 | Ag | 90, -18.58 | 7, -1.14 | 0, -0.01 | 0, 0.01 |
| 364.4 | B3u | 91, -18.84 | 7, -1.05 | 0, -0.01 | 0, 0.01 |
| 366.4 | Au | 89, -18.59 | 6, -0.94 | 0, 0.00 | 0, 0.00 |
| 374.1 | B1g | 89, -19.01 | 7, -1.06 | 0, 0.00 | 0, 0.00 |
| 384.7 | B2g | 88, -19.22 | 8, -1.40 | 1, -0.01 | 1, 0.05 |
| 389.0 | B1u | 88, -19.43 | 10, -1.62 | 0, 0.00 | 0, 0.02 |
| 416.0 | Au | 96, -22.81 | 0, -0.05 | 0, 0.00 | 0, 0.00 |
| 416.9 | B1g | 96, -22.89 | 0, -0.08 | 0, 0.00 | 0, 0.00 |
| 420.2 | B2u | 96, -23.00 | 0, -0.03 | 0, 0.00 | 0, 0.00 |
| 420.4 | B3g | 96, -23.02 | 0, -0.04 | 0, 0.00 | 0, 0.00 |
| 432.8 | Ag | 96, -23.62 | 0, -0.05 | 0, 0.00 | 0, 0.00 |
| 433.8 | B1u | 96, -23.74 | 0, -0.05 | 0, 0.00 | 0, 0.00 |
| 436.2 | B3u | 95, -23.68 | 0, -0.05 | 0, 0.00 | 0, 0.00 |
| 437.3 | B2g | 96, -23.85 | 0, -0.04 | 0, 0.00 | 0, 0.00 |
| 444.2 | Ag | 96, -24.29 | 0, -0.04 | 0, 0.00 | 0, 0.00 |
| 447.0 | B3u | 96, -24.43 | 0, -0.04 | 0, 0.00 | 0, 0.00 |
| 448.5 | B1u | 95, -24.37 | 0, -0.02 | 0, 0.00 | 0, 0.00 |
| 452.2 | B2g | 95, -24.45 | 0, -0.02 | 0, 0.00 | 0, 0.00 |
| 466.4 | B2u | 96, -25.60 | 0, -0.09 | 0, 0.00 | 0, 0.00 |
| 472.3 | Au | 95, -25.68 | 1, -0.15 | 0, -0.01 | 0, 0.00 |
| 476.7 | B3g | 96, -26.02 | 0, -0.07 | 0, -0.01 | 0, 0.00 |
| 531.4 | B1g | 96, -29.27 | 0, -0.05 | 0, 0.00 | 0, 0.01 |
| 540.3 | B2g | 97, -30.04 | 0, 0.00 | 0, 0.00 | 0, 0.00 |
| 542.1 | B2u | 97, -29.91 | 0, -0.02 | 0, -0.01 | 0, 0.00 |
| 542.4 | B3g | 96, -29.83 | 0, -0.10 | 0, 0.00 | 0, 0.00 |
| 542.6 | Ag | 97, -30.06 | 0, 0.00 | 0, 0.00 | 0, 0.00 |
| 546.5 | B1g | 92, -28.79 | 3, -0.77 | 0, 0.00 | 0, 0.03 |
| 554.0 | B3u | 97, -30.63 | 0, 0.00 | 0, 0.00 | 0, 0.00 |
| 561.6 | Au | 96, -30.89 | 0, -0.01 | 0, 0.00 | 0, 0.01 |
| 569.1 | B1u | 96, -31.29 | 0, -0.06 | 0, 0.00 | 0, 0.00 |

For a small change of mass, or a mode that the element dominates, and unless the mode mixes with a near one of its own symmetry, a shift is close to ω[√(1 − s(1 − m/m′)) − 1], where m and m′ are the two masses and s is the element's share of the kinetic energy. That is exact for a diatomic molecule, and for any mode to first order in the change of mass. For the mode at 569 cm⁻¹ (B1u) with ¹⁸O that is 569.1 × [√(1 − 0.963 × 0.1111) − 1] = -31.30 cm⁻¹, against -31.29 from the whole matrix. The shifts are harmonic, and leave out the change of volume and the disorder of a mixture of isotopes.

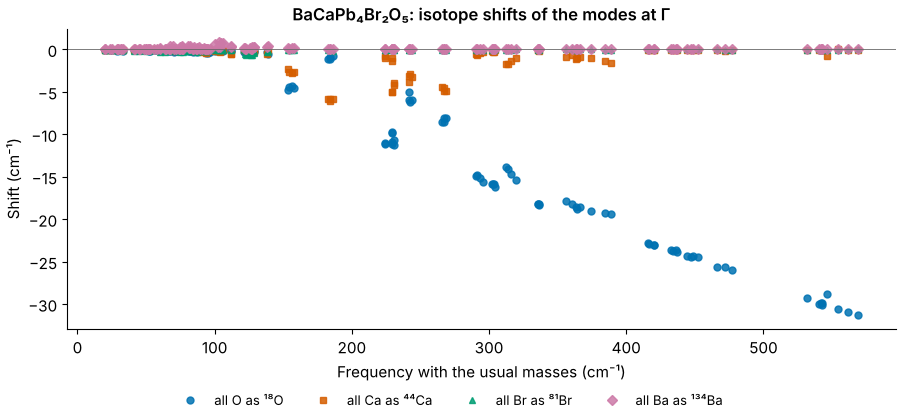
How far each real mode at Γ of polymorph F1 of BaCaPb4Br2O5 moves when all atoms of one element are given another isotope's mass.
